# Inelastic neutron scattering: Ba5Eu2Se4O16, polymorph S1

The nominal charges in Ba5Eu2Se4O16 are Ba +2, Eu +3, Se +4 and O -2.

The phonons here are calculated in the learned interatomic potential that was used for the structure search.

A neutron that creates a phonon loses that phonon's energy, so the scattering at each momentum transfer Q maps the spectrum. For one mode of angular frequency ω and eigenvector e, the strength is |Σ b·exp(−Q·U·Q/2)·(Q·e)/√m|²·(n + 1)·ħ/(2ω). Σ runs over the primitive cell's N atoms, b is the natural element's coherent scattering length in pymatgen's table, U the atom's mean square displacement, m its mass and n the mode's occupation. The dynamical matrix is taken at Q with the atoms' positions in its phases, so e already holds the phase factor through which the atoms interfere. S(Q, E) is the sum of the strengths in an energy bin, averaged over the directions of Q, and divided by N and by the bin's width. Modes under 0.1 THz are left out.

## Polymorph S1

The phonons are the learned potential's, from a supercell of 2268 atoms. In each of 40 shells of Q, 0.25 1/Å thick, 100 vectors were drawn at random. The table gives S(Q, E) in thousandths of fm² per meV and atom, averaged over ranges of Q in 1/Å. Empty rows are skipped. Below the optical modes the scattering comes from few of the vectors, and is the least sure. Warming fills the low modes, but its thermal factor also weakens every one-phonon line, so the warm spectrum can lie under the cold one at high energies.

| Energy (meV) | 20 K, Q 0 to 2 | 20 K, Q 2 to 4 | 20 K, Q 4 to 6 | 20 K, Q 6 to 8 | 20 K, Q 8 to 10 | 300 K, Q 2 to 10 |
| --- | --- | --- | --- | --- | --- | --- |
| 0.0 to 2.6 | 0.3 | 2.5 | 12.8 | 29.9 | 31.0 | 113.5 |
| 2.6 to 5.3 | 1.4 | 17.3 | 50.1 | 88.3 | 124.8 | 262.2 |
| 5.3 to 7.9 | 3.1 | 32.9 | 94.2 | 156.4 | 239.7 | 336.8 |
| 7.9 to 10.5 | 3.5 | 33.7 | 94.8 | 155.5 | 240.7 | 259.5 |
| 10.5 to 13.2 | 4.0 | 28.5 | 85.0 | 137.0 | 224.3 | 192.5 |
| 13.2 to 15.8 | 4.1 | 29.4 | 84.3 | 133.0 | 203.8 | 158.6 |
| 15.8 to 18.4 | 4.7 | 29.0 | 83.0 | 138.1 | 202.6 | 139.3 |
| 18.4 to 21.1 | 5.0 | 36.9 | 97.2 | 165.0 | 242.8 | 146.6 |
| 21.1 to 23.7 | 2.8 | 26.2 | 63.9 | 112.0 | 157.8 | 89.3 |
| 23.7 to 26.3 | 2.0 | 19.3 | 52.0 | 88.7 | 125.5 | 67.8 |
| 26.3 to 29.0 | 2.6 | 20.1 | 51.6 | 91.8 | 127.9 | 66.0 |
| 29.0 to 31.6 | 1.8 | 12.9 | 32.5 | 58.7 | 83.8 | 41.1 |
| 31.6 to 34.2 | 0.9 | 7.6 | 16.2 | 31.0 | 44.8 | 20.9 |
| 34.2 to 36.9 | 0.6 | 3.9 | 9.1 | 17.4 | 25.1 | 11.4 |
| 36.9 to 39.5 | 0.5 | 3.5 | 8.6 | 16.0 | 22.9 | 10.3 |
| 39.5 to 42.1 | 0.5 | 2.7 | 7.5 | 12.6 | 16.9 | 8.0 |
| 42.1 to 44.8 | 0.3 | 1.6 | 4.9 | 6.8 | 11.5 | 5.0 |
| 44.8 to 47.4 | 1.4 | 8.8 | 22.8 | 40.4 | 58.1 | 23.0 |
| 47.4 to 50.0 | 3.3 | 19.5 | 50.3 | 87.8 | 127.6 | 48.2 |
| 50.0 to 52.7 | 1.2 | 5.7 | 15.9 | 26.7 | 39.0 | 15.2 |
| 52.7 to 55.3 | 0.4 | 2.2 | 5.1 | 8.8 | 13.6 | 4.8 |
| 55.3 to 58.0 | 1.5 | 8.9 | 23.4 | 41.8 | 57.5 | 21.3 |
| 58.0 to 60.6 | 0.1 | 0.4 | 0.8 | 1.5 | 2.7 | 0.9 |
| 60.6 to 63.2 | 0.1 | 0.6 | 1.4 | 2.5 | 3.9 | 1.6 |
| 63.2 to 65.9 | 0.2 | 1.0 | 2.3 | 4.7 | 6.7 | 2.9 |
| 65.9 to 68.5 | 0.2 | 0.9 | 2.6 | 4.5 | 6.4 | 2.8 |
| 68.5 to 71.1 | 0.2 | 1.6 | 3.3 | 5.8 | 8.5 | 3.7 |
| 71.1 to 73.8 | 0.2 | 0.8 | 2.5 | 4.1 | 6.0 | 2.5 |
| 86.9 to 89.6 | 0.2 | 1.8 | 4.1 | 7.5 | 12.2 | 4.1 |
| 89.6 to 92.2 | 0.3 | 2.8 | 6.0 | 11.6 | 16.7 | 6.1 |
| 92.2 to 94.8 | 0.7 | 5.0 | 11.2 | 20.3 | 28.9 | 10.6 |
| 94.8 to 97.5 | 0.6 | 5.1 | 10.3 | 20.8 | 28.7 | 10.4 |
| 97.5 to 100.1 | 0.2 | 1.5 | 3.3 | 6.5 | 8.8 | 3.2 |
| 100.1 to 102.7 | 0.2 | 1.0 | 2.3 | 4.5 | 6.8 | 2.3 |
| 102.7 to 105.4 | 1.2 | 5.2 | 11.6 | 23.7 | 32.4 | 11.2 |
| 105.4 to 108.0 | 0.1 | 0.6 | 1.4 | 2.5 | 3.7 | 1.2 |

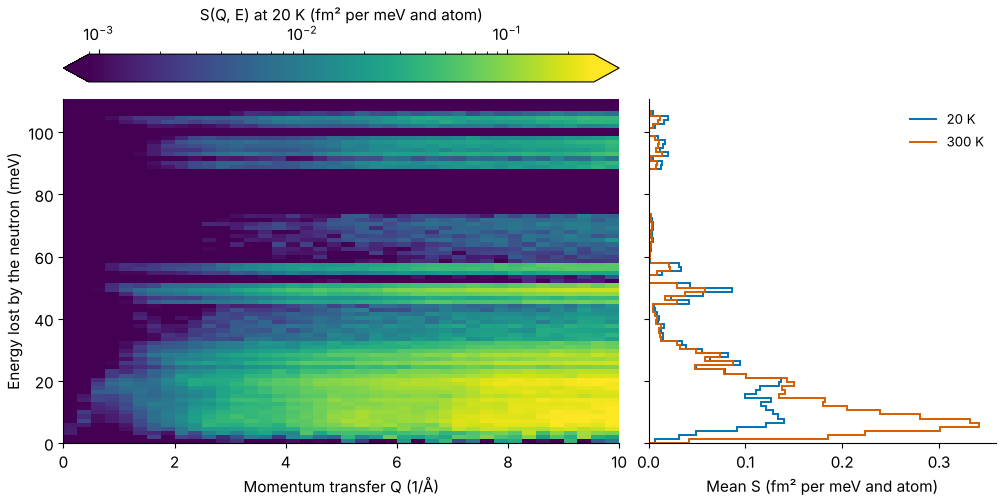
The coherent one-phonon scattering by a powder of S1 at 20 K (left, on a logarithmic scale), and its mean over Q from 2 to 10 1/Å at two temperatures (right). The speckle comes from sampling 100 vectors in each shell of Q.

These are the peaks of the mean spectrum at 20 K. A peak is a bin, 1.32 meV wide, that stands over three combined standard errors above the dip between it and any higher one. The search starts after the first bin that lies wholly above 0.1 THz, and at most the ten highest are listed.

| Energy (meV) | THz | S (fm² per meV and atom) | Standard error of S over ten batches of directions |
| --- | --- | --- | --- |
| 7.2 | 1.75 | 0.1401 | ±0.0020 |
| 13.8 | 3.34 | 0.1260 | ±0.0016 |
| 20.4 | 4.94 | 0.1366 | ±0.0014 |
| 25.7 | 6.21 | 0.0940 | ±0.0009 |
| 28.3 | 6.85 | 0.0818 | ±0.0012 |
| 45.4 | 10.99 | 0.0418 | ±0.0005 |
| 49.4 | 11.94 | 0.0858 | ±0.0010 |
| 56.0 | 13.53 | 0.0340 | ±0.0004 |
| 92.9 | 22.45 | 0.0206 | ±0.0004 |
| 104.7 | 25.32 | 0.0200 | ±0.0004 |

## Limits

As a test, six supercells were drawn from the harmonic phonons' own distribution of displacements, with zero-point motion. This is the rms force that the harmonic constants miss in them, as a share of the whole, at the first of 100, 300 and 600 K where it passes 40%. The test's supercell is smaller than the phonons', and has harmonic constants of its own. A large share need not shift an element's mean frequency much.

| T (K) | All atoms of S1 | O | Se | Ba | Eu |
| --- | --- | --- | --- | --- | --- |
| 600 | 37% | 39% | 32% | 46% | 31% |

The bars cover the sampling alone. Incoherent scattering, absorption, scattering by several phonons and the modes' widths are left out, as is which Q and E an instrument can reach. For Ba in S1 46% of the rms force isn't harmonic at 600 K, so that element's motion is rough from there. No separate long-range electric term is added to the phonons, so the splitting of longitudinal from transverse optical modes is missing at Γ and rough near it. Neutrons are strongly absorbed by natural Eu, and that absorption is left out. The potential has no spins, and magnetic scattering is left out. The scattering length of Eu is complex and depends on energy, and one real number is used for it.
